# The electronic properties of each polymorph of Mn3Sn2SO9

The nominal charges in Mn3Sn2SO9 are Mn +4, Sn +4, S -2 and O -2. A search with a learned interatomic potential found its low states, of which a few were chosen to stand for the rest. The states were relaxed in DFT (VASP 6.6.1, r²SCAN+rVV10, PAW, a cutoff of 600 eV, no spin-orbit coupling and no U), keeping their symmetry. They were picked by the potential's energies, as the lowest states of the close polymorphs and of some unlike ones, so some low states are left out. The relaxations used a coarser k-mesh than the final energies and bands. Spins started parallel, so other magnetic orders weren't tried here. A structure is given by its space group, its conventional cell in Å and degrees, and one atom of each site, with its Wyckoff position and fractional coordinates. Wave vectors and meshes refer to the primitive cell that was calculated, which isn't always the one printed. An atom's neighbours are those within 1.2 times the distance of its nearest, with each distance scaled by the two atoms' covalent radii, and any within the sum of those radii.

The states, with their space group (at a looser tolerance than in the listed structures), their energy in meV per atom above the lowest in DFT and in the learned potential, their volume in Å³/atom, and their r²SCAN+rVV10 gap in eV:
S1 (an ordered state), C2: 0.0, 0.0, 12.37, 1.52, spin-polarised
S2 (an ordered state), P1: +5.0, +5.8, 12.37, 1.22, spin-polarised
S21 (an ordered state), P1: +7.7, +14.0, 12.76, 0.33, spin-polarised
S4 (an ordered state), P1: +10.8, +10.4, 12.48, 1.50, spin-polarised
S5 (an ordered state), P1: +10.9, +11.7, 12.40, 1.46, spin-polarised
S35 (an ordered state that relaxes into another polymorph), P1: +11.9, +15.9, 13.56, 1.60, spin-polarised
S3 (an ordered state), P1: +12.0, +7.2, 13.55, 1.60, spin-polarised
S7 (an ordered state), P1: +14.6, +11.9, 13.43, 0.93, spin-polarised
S9 (an ordered state), P1: +14.7, +12.1, 13.44, 1.06, spin-polarised
S8 (an ordered state), P1: +15.4, +12.0, 13.30, 1.53, spin-polarised
S6 (an ordered state), P1: +15.7, +11.9, 13.51, 1.44, spin-polarised

The polymorphs in DFT, with the static energy of the lowest state calculated for each, in meV per atom above the lowest of all and then against the competing mixture:
S1: 0.0, +86.6
S2: +5.0, +91.6
S21: +7.7, +94.3
S4: +10.8, +97.4
S5: +10.9, +97.5
S3: +12.0, +98.6
S7: +14.6, +101.2
S9: +14.7, +101.3
S8: +15.4, +102.0
S6: +15.7, +102.3
In static DFT Mn3Sn2SO9 lies 86.6 meV/atom above MnS, MnSO4 and MnSnO3, which are DFT's lowest mixture of the solids that the potential put in a mixture at any temperature. With the potential's free energies shifted by DFT, the lowest polymorph with DFT and its free energy above the products in meV per atom are S1 at +82.6 at 100 K, S1 at +81.6 at 300 K, S1 at +80.5 at 450 K, S1 at +79.2 at 600 K and S21 at +74.0 at 900 K. On that basis, at 100, 300, 450, 600 and 900 K Mn3Sn2SO9 is unstable, and would split into MnS, MnSO4 and MnSnO3.

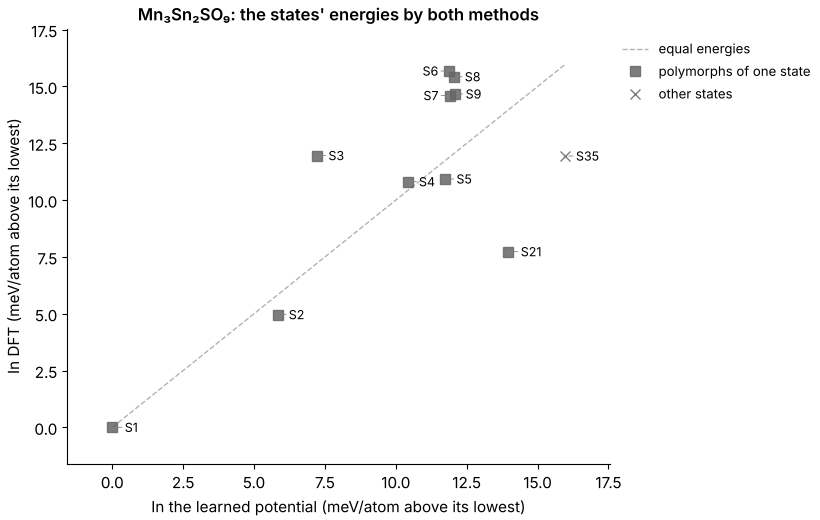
The static energies of the 11 states relaxed in r²SCAN+rVV10 against the learned potential's, by polymorph. Both put S1 lowest. After a common shift the two differ by 3.2 meV/atom, as a root mean square.

## Each polymorph's properties

The polymorphs' properties are for static structures, with no thermal expansion and no shift of the gap by vibrations.

Polymorph S1, which is taken as one ordered structure:
volume: 12.37 Å³/atom
r²SCAN+rVV10 gap: 1.524 eV
r²SCAN+rVV10 direct gap: 1.593 eV
net moment: 1.000 μB/atom
mean inverse hole mass: 0.24 per electron mass
mean inverse electron mass: 1.62 per electron mass

Polymorph S2, which is taken as one ordered structure:
volume: 12.37 Å³/atom
r²SCAN+rVV10 gap: 1.221 eV
r²SCAN+rVV10 direct gap: 1.311 eV
net moment: 1.000 μB/atom
mean inverse hole mass: 0.24 per electron mass
mean inverse electron mass: 1.84 per electron mass

Polymorph S21, which is taken as one ordered structure:
volume: 12.76 Å³/atom
r²SCAN+rVV10 gap: 0.328 eV
r²SCAN+rVV10 direct gap: 0.328 eV
net moment: 1.000 μB/atom
mean inverse hole mass: 0.46 per electron mass
mean inverse electron mass: 2.24 per electron mass

Polymorph S4, which is taken as one ordered structure:
volume: 12.48 Å³/atom
r²SCAN+rVV10 gap: 1.504 eV
r²SCAN+rVV10 direct gap: 1.515 eV
net moment: 1.000 μB/atom
mean inverse hole mass: 0.07 per electron mass
mean inverse electron mass: 1.68 per electron mass

Polymorph S5, which is taken as one ordered structure:
volume: 12.40 Å³/atom
r²SCAN+rVV10 gap: 1.462 eV
r²SCAN+rVV10 direct gap: 1.477 eV
net moment: 1.000 μB/atom
mean inverse hole mass: 0.06 per electron mass
mean inverse electron mass: 1.63 per electron mass

Polymorph S3, which is taken as one ordered structure:
volume: 13.55 Å³/atom
r²SCAN+rVV10 gap: 1.602 eV
r²SCAN+rVV10 direct gap: 1.675 eV
net moment: 1.000 μB/atom
mean inverse hole mass: 0.35 per electron mass
mean inverse electron mass: 1.83 per electron mass

Polymorph S7, which is taken as one ordered structure:
volume: 13.43 Å³/atom
r²SCAN+rVV10 gap: 0.931 eV
r²SCAN+rVV10 direct gap: 1.139 eV
net moment: 1.000 μB/atom
mean inverse hole mass: 0.11 per electron mass
mean inverse electron mass: 1.87 per electron mass

Polymorph S9, which is taken as one ordered structure:
volume: 13.44 Å³/atom
r²SCAN+rVV10 gap: 1.059 eV
r²SCAN+rVV10 direct gap: 1.294 eV
net moment: 1.000 μB/atom
mean inverse hole mass: 0.12 per electron mass
mean inverse electron mass: 1.87 per electron mass

Polymorph S8, which is taken as one ordered structure:
volume: 13.30 Å³/atom
r²SCAN+rVV10 gap: 1.526 eV
r²SCAN+rVV10 direct gap: 1.562 eV
net moment: 1.000 μB/atom
mean inverse hole mass: 0.16 per electron mass
mean inverse electron mass: 1.78 per electron mass

Polymorph S6, which is taken as one ordered structure:
volume: 13.51 Å³/atom
r²SCAN+rVV10 gap: 1.439 eV
r²SCAN+rVV10 direct gap: 1.570 eV
net moment: 1.000 μB/atom
mean inverse hole mass: 0.19 per electron mass
mean inverse electron mass: 1.78 per electron mass

